# The orderings of CsAlSnAs2 on framework F1

The nominal charges in CsAlSnAs2 are Cs +1, Al +3, Sn +2 and As -3. This lists ways in which its elements can be arranged on one framework, each relaxed, atoms and cell together. These energies come from a learned interatomic potential, not from DFT, and are for static structures at zero pressure.

Framework F1 was taken from state S1. In its cell of 40 atoms, Al and Sn share sites, which gives 12870 arrangements. With the shared sites taken as alike it has space group C2/m, and 4 symmetry operations map the cell on itself. Symmetry leaves 3270 distinct ones, and all were relaxed.

The mean cell, in Å and degrees: a 8.038, b 9.915, c 15.889, α 76.6, β 97.3, γ 101.7
Its other atoms, in fractional coordinates:
Cs 0.250 0.999 0.001
Cs 0.032 0.857 0.269
Cs 0.468 0.140 0.730
Cs 0.000 0.500 0.498
Cs 0.750 0.998 0.001
Cs 0.532 0.859 0.269
Cs 0.968 0.143 0.730
Cs 0.499 0.500 0.498
As 0.162 0.820 0.834
As 0.051 0.283 0.923
As 0.327 0.850 0.459
As 0.194 0.484 0.290
As 0.446 0.713 0.078
As 0.307 0.518 0.709
As 0.173 0.151 0.540
As 0.336 0.179 0.167
As 0.665 0.820 0.834
As 0.552 0.284 0.923
As 0.827 0.850 0.459
As 0.693 0.482 0.290
As 0.949 0.713 0.077
As 0.806 0.517 0.709
As 0.673 0.152 0.539
As 0.837 0.179 0.167
The shared sites:
1 0.328 0.441 0.875
2 0.099 0.310 0.083
3 0.391 0.123 0.442
4 0.402 0.692 0.918
5 0.401 0.317 0.289
6 0.098 0.684 0.711
7 0.109 0.879 0.557
8 0.170 0.558 0.125
9 0.831 0.444 0.876
10 0.598 0.308 0.083
11 0.892 0.123 0.442
12 0.903 0.693 0.919
13 0.902 0.317 0.290
14 0.599 0.683 0.712
15 0.609 0.878 0.558
16 0.671 0.558 0.125

Each line gives the elements on the shared sites in that order, the space group before relaxing if it isn't P1, the number of arrangements that symmetry makes the same as this one, the relaxed volume in Å³/atom, and the energy in meV per atom above the lowest state of CsAlSnAs2 that the search found. These are the 100 lowest of the 3270, in no order.

Al Al Sn Sn Al Al Sn Sn Sn Al Al Al Sn Al Sn Sn, ×4, 29.94, +17.4
Sn Sn Sn Al Al Sn Al Al Al Al Al Sn Sn Al Sn Sn, P-1, ×2, 29.92, +10.2
Al Sn Al Sn Sn Sn Al Al Al Al Sn Sn Al Al Sn Sn, ×4, 29.88, +7.6
Sn Sn Al Al Sn Sn Al Al Al Al Al Sn Sn Al Sn Sn, ×4, 29.95, +7.4
Al Al Al Sn Sn Sn Al Sn Al Sn Al Sn Sn Al Sn Al, ×4, 29.90, +4.7
Al Sn Sn Sn Al Sn Al Sn Al Al Al Sn Sn Sn Al Al, ×4, 29.95, +20.4
Al Sn Al Sn Sn Al Sn Al Sn Sn Sn Al Al Al Sn Al, ×4, 29.87, +12.1
Sn Sn Sn Al Al Al Sn Al Sn Sn Al Al Sn Al Sn Al, ×4, 29.94, +16.2
Al Sn Sn Sn Al Al Sn Al Sn Sn Sn Al Al Al Sn Al, ×4, 29.83, +16.8
Al Al Al Sn Sn Sn Al Sn Al Sn Al Sn Sn Sn Al Al, ×4, 29.94, +2.9
Sn Sn Al Sn Sn Sn Al Al Al Sn Al Sn Sn Al Al Al, ×4, 30.01, +21.2
Sn Sn Al Al Sn Al Sn Al Sn Sn Al Al Sn Sn Al Al, ×4, 29.99, +9.1
Sn Sn Al Al Sn Al Al Al Al Sn Al Sn Sn Sn Sn Al, ×4, 29.99, +20.7
Al Sn Al Sn Sn Al Al Al Al Sn Sn Sn Al Sn Sn Al, ×4, 29.89, +19.5
Sn Al Sn Al Al Sn Al Sn Al Sn Sn Sn Al Sn Al Al, ×4, 29.94, +11.2
Al Al Sn Sn Al Al Sn Sn Sn Al Al Al Sn Sn Al Sn, ×4, 29.98, +13.2
Sn Al Sn Al Al Al Sn Sn Al Sn Sn Sn Al Al Sn Al, P-1, ×2, 29.87, +20.2
Sn Sn Sn Al Al Sn Al Al Sn Sn Al Al Sn Al Sn Al, ×4, 29.93, +11.2
Al Sn Al Sn Sn Al Sn Al Al Al Sn Sn Al Al Sn Sn, ×4, 29.85, +11.3
Sn Sn Sn Sn Al Sn Al Al Al Sn Al Al Sn Sn Al Al, ×4, 29.94, +19.7
Sn Sn Al Sn Sn Sn Al Al Al Sn Al Al Sn Sn Al Al, ×4, 29.98, +17.8
Sn Al Al Al Sn Sn Al Sn Sn Al Sn Al Al Sn Al Sn, ×4, 30.04, +12.3
Sn Al Sn Al Al Sn Al Sn Sn Al Sn Al Al Sn Al Sn, Cm, ×2, 30.02, +16.2
Al Al Sn Sn Al Sn Al Sn Sn Al Al Al Sn Sn Al Sn, ×4, 30.01, +10.4
Al Sn Al Sn Al Sn Al Al Al Sn Al Sn Sn Sn Sn Al, ×4, 29.94, +20.6
Sn Sn Al Al Sn Al Sn Al Al Al Sn Sn Al Sn Al Sn, P-1, ×2, 29.90, +9.5
Sn Al Al Al Sn Sn Al Sn Sn Al Al Al Sn Sn Al Sn, C2/m, ×1, 30.06, +9.6
Al Sn Sn Sn Al Al Sn Al Al Al Al Sn Sn Sn Al Sn, ×4, 29.88, +7.6
Sn Sn Sn Al Al Sn Al Al Sn Sn Sn Al Al Sn Al Al, Cm, ×2, 29.94, +11.1
Al Al Al Sn Sn Al Sn Sn Al Sn Sn Sn Al Sn Al Al, ×4, 29.88, +7.7
Al Al Al Sn Sn Sn Al Sn Sn Al Sn Al Al Al Sn Sn, ×4, 29.97, +13.1
Sn Al Sn Al Al Sn Al Sn Sn Al Al Al Sn Al Sn Sn, P-1, ×2, 29.99, +15.2
Al Al Al Sn Sn Al Sn Al Al Sn Al Sn Sn Sn Al Sn, ×4, 29.94, +19.8
Al Sn Sn Sn Al Al Al Al Al Sn Al Sn Sn Sn Sn Al, ×4, 29.89, +19.6
Sn Al Al Al Sn Sn Al Sn Al Sn Al Sn Sn Sn Al Al, P-1, ×2, 29.98, +5.2
Sn Al Sn Al Al Sn Al Sn Al Sn Al Sn Sn Sn Al Al, ×4, 29.94, +7.6
Al Sn Al Sn Sn Al Al Al Al Sn Al Sn Sn Sn Sn Al, ×4, 29.93, +17.3
Sn Sn Sn Al Al Al Sn Al Sn Sn Sn Al Al Sn Al Al, ×4, 29.91, +14.9
Sn Al Sn Al Al Al Sn Sn Sn Al Al Al Sn Sn Al Sn, P-1, ×2, 30.00, +15.3
Al Sn Al Sn Sn Sn Sn Al Al Sn Al Al Sn Sn Al Al, ×4, 29.92, +19.3
Sn Sn Sn Al Al Sn Al Al Al Al Sn Sn Al Al Sn Sn, ×4, 29.89, +14.6
Al Sn Sn Al Al Sn Al Sn Al Sn Al Sn Sn Sn Al Al, ×4, 29.93, +21.1
Sn Al Sn Al Al Al Sn Sn Sn Al Al Al Sn Al Sn Sn, ×4, 29.96, +20.0
Al Al Sn Sn Al Sn Al Al Al Sn Al Sn Sn Sn Al Sn, ×4, 29.95, +20.4
Al Sn Al Sn Sn Sn Al Al Al Al Al Sn Sn Al Sn Sn, ×4, 29.91, +4.9
Al Sn Al Sn Sn Al Sn Al Sn Sn Al Al Sn Al Sn Al, ×4, 29.92, +9.0
Sn Sn Al Al Sn Sn Al Sn Al Al Al Sn Sn Sn Al Al, ×4, 30.03, +20.1
Al Al Sn Sn Al Sn Al Sn Al Sn Sn Sn Al Al Sn Al, ×4, 29.86, +12.0
Al Sn Sn Sn Al Sn Al Al Sn Al Al Al Sn Al Sn Sn, ×4, 29.91, +10.2
Sn Sn Sn Al Al Sn Al Al Sn Al Sn Al Al Al Sn Sn, ×4, 29.94, +17.6
Al Sn Al Sn Sn Sn Sn Al Al Al Al Sn Sn Al Al Sn, ×4, 29.97, +20.1
Al Al Sn Sn Al Al Sn Sn Al Al Sn Sn Al Al Sn Sn, Cm, ×2, 29.90, +20.8
Al Sn Al Sn Sn Al Sn Al Al Sn Al Sn Sn Al Sn Al, Cm, ×2, 29.86, +5.1
Al Al Al Sn Sn Sn Al Sn Sn Sn Sn Al Al Al Sn Al, ×4, 29.91, +9.9
Al Al Sn Sn Al Sn Al Sn Sn Sn Sn Al Al Al Sn Al, ×4, 29.88, +14.3
Al Sn Al Sn Sn Al Sn Al Al Sn Al Sn Sn Sn Al Al, ×4, 29.86, +2.0
Sn Sn Al Al Sn Al Sn Al Al Sn Sn Sn Al Sn Al Al, ×4, 29.87, +7.3
Al Al Sn Sn Al Sn Al Sn Sn Sn Sn Al Al Sn Al Al, ×4, 29.94, +10.8
Sn Al Sn Al Al Sn Al Sn Sn Sn Al Al Sn Sn Al Al, ×4, 29.99, +10.1
Al Sn Al Sn Sn Sn Al Sn Al Sn Al Al Sn Sn Al Al, ×4, 29.99, +20.1
Al Sn Sn Sn Al Al Sn Al Al Sn Al Sn Sn Sn Al Al, P-1, ×2, 29.84, +4.4
Al Sn Al Sn Sn Al Al Al Sn Sn Al Al Sn Sn Sn Al, ×4, 29.98, +20.6
Sn Sn Al Sn Sn Al Sn Al Al Al Al Sn Sn Sn Al Al, ×4, 29.93, +21.0
Al Sn Al Sn Sn Sn Al Al Al Sn Al Al Sn Sn Sn Al, ×4, 29.92, +19.2
Sn Sn Sn Al Al Sn Al Al Al Sn Sn Sn Al Al Sn Al, ×4, 29.85, +11.4
Al Sn Sn Sn Al Sn Al Al Al Sn Al Sn Sn Al Sn Al, P-1, ×2, 29.83, +4.3
Sn Al Sn Al Al Al Sn Sn Sn Sn Al Al Sn Al Sn Al, ×4, 29.96, +17.8
Al Al Sn Sn Al Al Sn Sn Sn Sn Sn Al Al Al Sn Al, P-1, ×2, 29.87, +19.7
Sn Al Al Sn Sn Sn Al Al Al Sn Al Sn Sn Sn Al Al, ×4, 29.99, +20.1
Al Al Al Sn Sn Sn Al Sn Al Al Sn Sn Al Al Sn Sn, ×4, 29.94, +11.3
Sn Sn Al Sn Sn Sn Al Al Al Al Al Sn Sn Al Sn Al, ×4, 29.94, +21.2
Sn Sn Al Al Sn Al Sn Al Sn Al Sn Al Al Sn Al Sn, ×4, 29.96, +12.9
Al Sn Al Sn Sn Al Sn Al Sn Al Al Al Sn Sn Al Sn, ×4, 29.95, +7.6
Sn Al Al Sn Sn Sn Al Al Al Sn Al Sn Sn Al Sn Al, ×4, 29.94, +21.0
Sn Al Al Al Sn Sn Al Sn Al Al Al Sn Sn Sn Al Sn, ×4, 30.04, +7.8
Al Al Sn Sn Al Sn Al Sn Al Al Sn Sn Al Sn Al Sn, Cm, ×2, 29.99, +13.2
Al Sn Sn Sn Al Al Sn Al Sn Al Al Al Sn Sn Al Sn, P-1, ×2, 29.92, +10.4
Sn Sn Sn Al Al Sn Al Al Al Sn Sn Sn Al Sn Al Al, ×4, 29.89, +7.8
Al Sn Al Sn Sn Sn Al Al Al Sn Al Sn Sn Sn Al Al, C2/m, ×1, 29.91, 0.0
Al Al Al Sn Sn Sn Al Sn Al Al Al Sn Sn Sn Al Sn, Cm, ×2, 30.00, +6.4
Al Sn Sn Sn Al Al Sn Al Sn Al Sn Al Al Sn Al Sn, ×4, 29.88, +14.9
Sn Al Sn Al Al Sn Al Sn Al Al Sn Sn Al Sn Al Sn, ×4, 30.01, +14.5
Al Sn Al Sn Al Sn Sn Al Al Sn Al Sn Sn Sn Al Al, ×4, 29.94, +20.7
Sn Sn Al Sn Sn Al Al Al Al Sn Al Sn Sn Sn Al Al, ×4, 30.01, +21.2
Sn Sn Al Al Sn Sn Al Al Al Sn Al Sn Sn Al Sn Al, ×4, 29.92, +5.4
Sn Al Al Al Sn Al Sn Sn Sn Sn Sn Al Al Al Sn Al, ×4, 29.96, +18.0
Al Al Al Sn Sn Sn Al Sn Al Al Al Sn Sn Al Sn Sn, ×4, 29.95, +8.3
Al Sn Al Sn Sn Al Sn Al Sn Al Sn Al Al Al Sn Sn, ×4, 29.89, +14.8
Al Al Al Sn Sn Sn Al Sn Sn Sn Al Al Sn Sn Al Al, P-1, ×2, 29.97, +4.9
Sn Al Al Al Sn Sn Al Sn Sn Sn Sn Al Al Sn Al Al, ×4, 29.99, +10.3
Sn Sn Al Al Sn Al Sn Al Al Sn Al Sn Sn Sn Al Al, ×4, 29.92, +5.2
Sn Al Sn Al Al Sn Al Sn Sn Sn Sn Al Al Sn Al Al, ×4, 29.98, +13.6
Sn Sn Sn Al Al Sn Al Al Sn Al Al Al Sn Al Sn Sn, ×4, 29.97, +13.2
Al Sn Al Sn Sn Sn Al Al Sn Al Sn Al Al Al Sn Sn, P-1, ×2, 29.92, +10.3
Sn Sn Al Al Sn Sn Al Al Sn Al Al Al Sn Al Sn Sn, ×4, 30.01, +10.5
Al Al Al Sn Sn Sn Al Sn Sn Sn Al Al Sn Al Sn Al, ×4, 29.95, +7.0
Al Sn Al Sn Sn Al Sn Al Al Sn Sn Sn Al Al Sn Al, ×4, 29.80, +8.3
Sn Sn Al Sn Sn Sn Al Al Al Al Al Al Sn Sn Al Sn, ×4, 30.01, +20.0
Al Sn Sn Sn Al Al Sn Al Al Sn Sn Sn Al Al Sn Al, C2/m, ×1, 29.78, +13.2
Al Al Al Sn Sn Sn Sn Sn Al Sn Al Sn Sn Al Al Al, ×4, 29.97, +20.0

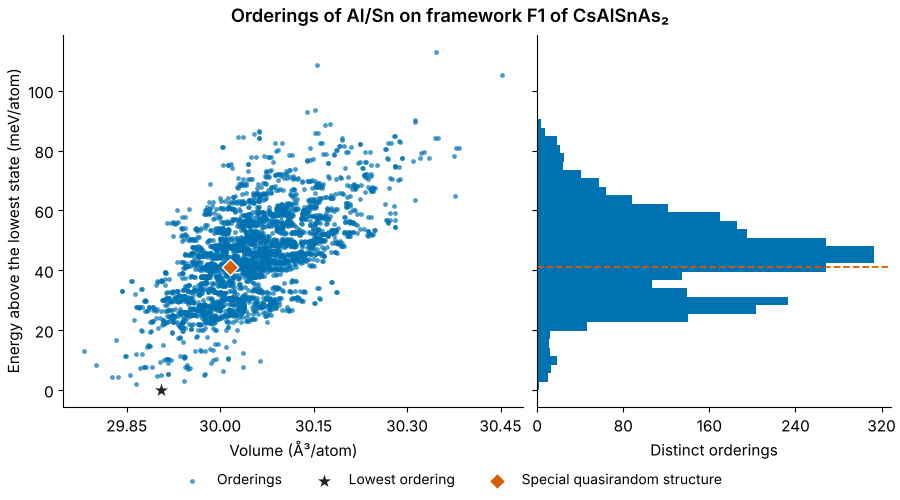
The 3,270 distinct orderings of Al/Sn in the 40-atom cell of framework F1 lie from 0.0 to +113.1 meV/atom once relaxed. The special quasirandom structure lies at +41.3. The mean over all arrangements is +44.8.
